# Infrared spectrum and reflectivity: Zr5Se4Xe12N24Cl12, polymorph S41

The nominal charges in Zr5Se4Xe12N24Cl12 are Zr +4, Se +4, Xe +4, N -3 and Cl -1.

## The lines

A vibration absorbs infrared light if it moves charge. Its dipole p is the sum over the atoms of the Born charge times the mass-weighted eigenvector over the root of the mass. The modes are from r²SCAN+rVV10 and the Born charges from r²SCAN, both in our DFT code. A line's strength, averaged over directions, is 974.88 |p|² in km/mol of cells, with p in e/√amu. For the strongest, at 187 cm⁻¹ (A), that is 974.88 × 0.82199 = 801.3 km/mol, and the cell holds one formula unit.

| cm⁻¹ | µm | Symmetry | Strength (km/mol per formula unit) | Share of all (%) | Share along x, y, z (%) | Kinetic energy and motion |
| --- | --- | --- | --- | --- | --- | --- |
| 18.3 | 545.8 | A | 0.0047 | 0.0 | 44 49 7 | Xe 83% |
| 19.8 | 505.7 | A | 0.0068 | 0.0 | 11 18 71 | Xe 63%, N 31% |
| 21.0 | 476.7 | A | 0.0148 | 0.0 | 35 37 29 | Xe 61%, N 25% |
| 21.7 | 461.9 | A | 0.0081 | 0.0 | 17 77 6 | Xe 73%, N 22% |
| 23.3 | 428.5 | A | 0.0717 | 0.0 | 5 16 79 | Xe 74%, N 16% |
| 24.9 | 401.2 | A | 0.0108 | 0.0 | 0 56 44 | Xe 70%, N 25% |
| 25.8 | 387.5 | A | 0.0110 | 0.0 | 0 95 5 | Xe 79% |
| 26.6 | 375.3 | A | 0.0605 | 0.0 | 7 84 8 | Xe 74%, N 21% |
| 27.7 | 361.4 | A | 0.0259 | 0.0 | 15 75 10 | Xe 67%, N 27% |
| 28.2 | 354.8 | A | 0.0492 | 0.0 | 1 18 81 | Xe 60%, N 35% |
| 29.0 | 344.6 | A | 0.0552 | 0.0 | 10 27 63 | Xe 81% |
| 29.8 | 335.8 | A | 0.0335 | 0.0 | 14 12 74 | Xe 72%, N 23% |
| 30.3 | 330.5 | A | 0.0606 | 0.0 | 8 51 41 | Xe 61%, N 24% |
| 30.9 | 324.1 | A | 0.0259 | 0.0 | 14 73 13 | Xe 71%, N 23% |
| 31.7 | 315.9 | A | 0.0190 | 0.0 | 1 54 46 | N 48%, Xe 41% |
| 32.2 | 310.2 | A | 0.0707 | 0.0 | 59 34 7 | Xe 43%, N 38% |
| 33.0 | 303.0 | A | 0.218 | 0.0 | 2 5 93 | Xe 59%, N 30% |
| 33.6 | 297.7 | A | 0.0238 | 0.0 | 63 26 11 | Xe 67%, N 22% |
| 34.2 | 292.1 | A | 0.0281 | 0.0 | 6 92 2 | Xe 65%, N 24% |
| 35.3 | 283.3 | A | 0.0391 | 0.0 | 32 9 59 | Xe 56%, N 38% |
| 35.8 | 279.5 | A | 0.0642 | 0.0 | 0 65 35 | Xe 60%, N 21% |
| 36.0 | 277.4 | A | 0.0463 | 0.0 | 21 68 11 | Xe 69%, N 24% |
| 36.6 | 273.4 | A | 0.0514 | 0.0 | 17 3 80 | Xe 65%, N 24% |
| 37.7 | 265.4 | A | 0.220 | 0.0 | 15 32 52 | N 55%, Xe 31% |
| 38.4 | 260.6 | A | 0.369 | 0.0 | 68 20 12 | Xe 46%, N 22% |
| 39.3 | 254.6 | A | 0.105 | 0.0 | 8 17 75 | Xe 68%, N 23% |
| 39.9 | 250.3 | A | 0.0152 | 0.0 | 71 27 2 | Xe 51%, N 37% |
| 40.3 | 248.3 | A | 0.127 | 0.0 | 45 10 46 | Xe 62%, N 27% |
| 41.4 | 241.3 | A | 0.323 | 0.0 | 57 0 43 | Xe 45%, N 22%, Cl 16% |
| 41.6 | 240.1 | A | 0.0307 | 0.0 | 53 5 43 | Xe 51%, N 35% |
| 42.6 | 235.0 | A | 0.0929 | 0.0 | 16 21 64 | N 60%, Xe 26% |
| 42.9 | 233.1 | A | 0.439 | 0.0 | 91 1 7 | N 54%, Xe 32% |
| 43.7 | 228.6 | A | 0.0059 | 0.0 | 23 14 63 | Xe 53%, N 42% |
| 44.1 | 226.6 | A | 0.286 | 0.0 | 5 1 94 | Xe 57%, N 31% |
| 44.5 | 224.5 | A | 0.0329 | 0.0 | 40 12 48 | N 43%, Xe 22% |
| 45.3 | 220.8 | A | 0.278 | 0.0 | 91 3 5 | Xe 53%, N 36% |
| 45.6 | 219.3 | A | 0.101 | 0.0 | 62 11 26 | N 74%, Xe 17% |
| 46.3 | 215.8 | A | 0.0075 | 0.0 | 58 41 0 | N 68%, Xe 28% |
| 46.7 | 214.0 | A | 0.140 | 0.0 | 89 11 1 | N 52%, Xe 22%, Cl 16% |
| 47.6 | 210.0 | A | 0.0539 | 0.0 | 11 16 73 | N 44%, Xe 30%, Cl 18% |
| 47.8 | 209.4 | A | 0.0727 | 0.0 | 88 8 5 | Xe 56%, N 40% |
| 48.9 | 204.4 | A | 0.104 | 0.0 | 26 16 58 | Xe 76%, N 17% |
| 49.4 | 202.4 | A | 0.139 | 0.0 | 31 6 63 | Xe 50%, N 34% |
| 49.8 | 200.8 | A | 0.646 | 0.0 | 16 0 84 | Xe 50%, N 22% |
| 50.0 | 199.9 | A | 0.369 | 0.0 | 99 1 0 | N 54%, Xe 33% |
| 51.3 | 194.9 | A | 0.0267 | 0.0 | 61 9 30 | N 54%, Xe 35% |
| 51.8 | 193.2 | A | 0.0257 | 0.0 | 5 29 66 | N 75%, Xe 17% |
| 53.1 | 188.2 | A | 0.269 | 0.0 | 9 2 89 | N 28%, Cl 26%, Zr 19% |
| 53.6 | 186.7 | A | 0.162 | 0.0 | 25 47 29 | N 84% |
| 54.8 | 182.6 | A | 0.131 | 0.0 | 96 2 2 | N 74%; shifts N₂ groups |
| 58.2 | 171.8 | A | 0.174 | 0.0 | 0 93 7 | N 85% |
| 58.7 | 170.4 | A | 0.0748 | 0.0 | 13 0 87 | N 73% |
| 59.6 | 167.8 | A | 0.111 | 0.0 | 48 49 3 | N 83%; shifts N₂ groups |
| 59.8 | 167.2 | A | 0.0327 | 0.0 | 21 3 76 | N 54%, Cl 22% |
| 60.9 | 164.1 | A | 0.104 | 0.0 | 100 0 0 | N 71% |
| 61.5 | 162.5 | A | 0.0439 | 0.0 | 31 54 15 | N 77%; shifts N₂ groups |
| 62.4 | 160.4 | A | 0.352 | 0.0 | 91 1 8 | N 69% |
| 64.5 | 155.0 | A | 1.11 | 0.0 | 13 79 9 | N 68%, Cl 17% |
| 65.6 | 152.4 | A | 0.0871 | 0.0 | 23 72 4 | N 61%, Cl 16% |
| 66.5 | 150.3 | A | 0.826 | 0.0 | 43 54 2 | N 59%, Cl 17% |
| 67.1 | 149.1 | A | 0.0445 | 0.0 | 9 90 2 | N 77% |
| 67.7 | 147.6 | A | 0.493 | 0.0 | 89 11 1 | N 66%, Cl 17% |
| 69.2 | 144.5 | A | 0.120 | 0.0 | 74 0 26 | N 89%; turns N₂ groups |
| 71.0 | 140.9 | A | 0.0825 | 0.0 | 49 51 1 | N 83% |
| 71.4 | 140.0 | A | 0.264 | 0.0 | 75 17 8 | N 73%, Cl 16% |
| 71.6 | 139.7 | A | 1.41 | 0.0 | 87 2 10 | N 58%, Cl 30% |
| 72.1 | 138.6 | A | 0.624 | 0.0 | 95 0 5 | N 80%; shifts N₂ groups |
| 73.4 | 136.2 | A | 0.514 | 0.0 | 17 58 25 | N 44%, Se 33% |
| 75.4 | 132.5 | A | 0.581 | 0.0 | 24 65 11 | N 72% |
| 76.2 | 131.2 | A | 0.134 | 0.0 | 35 57 9 | N 90%; shifts N₂ groups |
| 76.7 | 130.4 | A | 0.0557 | 0.0 | 83 17 0 | N 90%; shifts N₂ groups |
| 77.9 | 128.4 | A | 3.29 | 0.1 | 91 8 1 | N 46%, Cl 27% |
| 78.4 | 127.5 | A | 1.50 | 0.0 | 99 1 0 | N 76% |
| 79.0 | 126.6 | A | 0.603 | 0.0 | 97 3 0 | N 88% |
| 79.4 | 125.9 | A | 0.0560 | 0.0 | 18 64 19 | N 73% |
| 82.0 | 121.9 | A | 2.56 | 0.1 | 61 33 6 | N 57%, Cl 23% |
| 83.4 | 119.8 | A | 0.0445 | 0.0 | 57 24 19 | N 50%, Cl 35% |
| 84.9 | 117.8 | A | 0.127 | 0.0 | 95 1 4 | N 82% |
| 86.2 | 116.1 | A | 0.104 | 0.0 | 89 4 7 | N 87%; shifts N₂ groups |
| 86.7 | 115.4 | A | 1.85 | 0.0 | 75 3 22 | N 77% |
| 88.1 | 113.5 | A | 1.21 | 0.0 | 56 30 14 | N 69%, Cl 17% |
| 88.7 | 112.8 | A | 0.0660 | 0.0 | 29 4 67 | N 84% |
| 89.1 | 112.2 | A | 0.106 | 0.0 | 78 12 9 | N 86%; shifts N₂ groups |
| 90.9 | 110.0 | A | 0.787 | 0.0 | 46 38 16 | N 50%, Cl 34% |
| 91.4 | 109.4 | A | 0.418 | 0.0 | 34 24 42 | Cl 65%, Zr 18% |
| 92.0 | 108.6 | A | 0.187 | 0.0 | 36 41 22 | N 58%, Cl 29% |
| 94.8 | 105.5 | A | 0.157 | 0.0 | 80 20 0 | N 98%; turns N₂ groups |
| 96.3 | 103.8 | A | 3.40 | 0.1 | 2 92 6 | Cl 63%, Zr 21% |
| 97.1 | 103.0 | A | 1.29 | 0.0 | 41 52 6 | N 77%; turns N₂ groups |
| 98.2 | 101.8 | A | 3.60 | 0.1 | 81 18 0 | N 71% |
| 103.0 | 97.1 | A | 2.03 | 0.0 | 90 9 1 | N 40%, Cl 36%, Zr 15% |
| 104.9 | 95.4 | A | 28.2 | 0.7 | 96 4 0 | Zr 45%, Cl 43% |
| 105.8 | 94.5 | A | 3.12 | 0.1 | 99 1 0 | Cl 51%, N 27%, Zr 16% |
| 109.9 | 91.0 | A | 2.80 | 0.1 | 8 90 2 | Cl 44%, N 42% |
| 112.2 | 89.1 | A | 2.91 | 0.1 | 32 56 12 | Cl 72% |
| 114.1 | 87.7 | A | 3.92 | 0.1 | 46 31 23 | Cl 71% |
| 116.9 | 85.6 | A | 9.93 | 0.2 | 75 1 24 | Cl 70% |
| 118.6 | 84.3 | A | 1.34 | 0.0 | 32 49 19 | Cl 68%, N 15% |
| 120.1 | 83.2 | A | 3.59 | 0.1 | 79 0 21 | Cl 74% |
| 121.5 | 82.3 | A | 13.9 | 0.3 | 69 31 0 | Cl 79% |
| 122.8 | 81.4 | A | 24.3 | 0.6 | 28 72 0 | Cl 62%, Zr 17% |
| 129.6 | 77.1 | A | 3.86 | 0.1 | 57 42 1 | Cl 58%, Zr 18%, Se 15% |
| 131.1 | 76.3 | A | 0.0420 | 0.0 | 0 100 0 | Cl 41%, Se 27%, Zr 17% |
| 135.1 | 74.0 | A | 0.597 | 0.0 | 3 94 3 | Cl 47%, Se 33%, Zr 16% |
| 135.6 | 73.8 | A | 0.301 | 0.0 | 6 36 58 | Cl 63%, Se 22% |
| 140.7 | 71.1 | A | 97.6 | 2.4 | 1 98 1 | Se 45%, Cl 33%, Zr 22%; stretches Zr–Se |
| 144.4 | 69.2 | A | 0.603 | 0.0 | 18 82 0 | Cl 64%, Se 22% |
| 146.5 | 68.3 | A | 12.0 | 0.3 | 100 0 0 | Se 61%, Cl 17% |
| 147.2 | 67.9 | A | 41.6 | 1.0 | 99 1 0 | N 58%, Cl 24%; shifts N₂ groups |
| 148.6 | 67.3 | A | 12.7 | 0.3 | 100 0 0 | Cl 37%, Se 26%, N 23% |
| 153.1 | 65.3 | A | 14.0 | 0.3 | 3 93 4 | N 35%, Se 27%, Cl 19% |
| 153.6 | 65.1 | A | 33.3 | 0.8 | 37 61 2 | Se 34%, N 25%, Cl 20% |
| 169.1 | 59.1 | A | 204 | 4.9 | 99 0 0 | Se 33%, Zr 33%, Cl 30%; stretches Zr–Se |
| 178.7 | 56.0 | A | 0.939 | 0.0 | 18 78 4 | Cl 62%, Se 29% |
| 179.7 | 55.7 | A | 11.0 | 0.3 | 42 51 7 | Cl 58%, N 23% |
| 187.5 | 53.3 | A | 801 | 19.4 | 100 0 0 | Zr 34%, Se 28%, Cl 22%; stretches Zr–Se |
| 187.9 | 53.2 | A | 21.4 | 0.5 | 99 0 0 | Se 58%, Cl 37% |
| 191.6 | 52.2 | A | 13.4 | 0.3 | 99 0 1 | N 77%; turns N₂ groups |
| 197.5 | 50.6 | A | 81.4 | 2.0 | 91 7 2 | N 80%; turns N₂ groups |
| 199.3 | 50.2 | A | 4.18 | 0.1 | 93 4 3 | N 85%; turns N₂ groups |
| 205.4 | 48.7 | A | 310 | 7.5 | 97 3 0 | N 53%, Se 19%, Zr 16% |
| 209.9 | 47.6 | A | 288 | 7.0 | 1 97 2 | Cl 72%, Zr 19%; stretches Zr–Cl |
| 218.9 | 45.7 | A | 36.1 | 0.9 | 32 68 0 | Cl 66%, Se 19%; stretches Zr–Cl |
| 220.6 | 45.3 | A | 5.15 | 0.1 | 57 43 0 | Cl 73%; stretches Zr–Cl |
| 225.8 | 44.3 | A | 1.68 | 0.0 | 15 84 1 | Cl 76%; stretches Zr–Cl |
| 244.1 | 41.0 | A | 0.140 | 0.0 | 88 12 0 | Se 45%, Zr 37%, Cl 17%; stretches Zr–Se |
| 267.9 | 37.3 | A | 238 | 5.7 | 43 46 11 | Zr 51%, Cl 27%, Se 22%; stretches Zr–Se |
| 273.1 | 36.6 | A | 92.0 | 2.2 | 56 41 4 | Cl 75%; stretches Zr–Cl |
| 273.7 | 36.5 | A | 21.9 | 0.5 | 59 41 0 | Cl 87%; stretches Zr–Cl |
| 277.7 | 36.0 | A | 1.37 | 0.0 | 88 12 1 | Cl 65%, Se 18%, Zr 16%; stretches Zr–Cl |
| 289.1 | 34.6 | A | 226 | 5.5 | 1 98 2 | Cl 69%, Zr 30%; stretches Zr–Cl |
| 303.0 | 33.0 | A | 177 | 4.3 | 63 0 37 | Zr 54%, Se 35%; stretches Zr–Se |
| 308.3 | 32.4 | A | 2.76 | 0.1 | 81 0 19 | Zr 48%, Se 31%, Cl 21%; stretches Zr–Se |
| 322.7 | 31.0 | A | 4.17 | 0.1 | 1 98 1 | Cl 69%, Zr 29%; stretches Zr–Cl |
| 326.4 | 30.6 | A | 246 | 5.9 | 0 97 3 | Cl 63%, Zr 34%; stretches Zr–Cl |
| 370.2 | 27.0 | A | 51.3 | 1.2 | 29 68 3 | Cl 71%, Zr 29%; stretches Zr–Cl |
| 372.4 | 26.8 | A | 248 | 6.0 | 27 71 2 | Cl 76%, Zr 24%; stretches Zr–Cl |
| 379.1 | 26.4 | A | 125 | 3.0 | 96 3 1 | Cl 74%, Zr 26%; stretches Zr–Cl |
| 380.7 | 26.3 | A | 133 | 3.2 | 91 8 1 | Cl 71%, Zr 29%; stretches Zr–Cl |
| 383.4 | 26.1 | A | 37.3 | 0.9 | 46 2 52 | Cl 71%, Zr 29%; stretches Zr–Cl |
| 390.7 | 25.6 | A | 384 | 9.3 | 0 19 80 | Cl 66%, Zr 34%; stretches Zr–Cl |
| 2403.1 | 4.2 | A | 0.144 | 0.0 | 84 6 10 | N 100%; stretches N–N |
| 2404.1 | 4.2 | A | 0.175 | 0.0 | 76 0 23 | N 100%; stretches N–N |
| 2404.8 | 4.2 | A | 0.178 | 0.0 | 27 39 35 | N 100%; stretches N–N |
| 2405.2 | 4.2 | A | 0.256 | 0.0 | 75 0 25 | N 100%; stretches N–N |
| 2405.8 | 4.2 | A | 0.176 | 0.0 | 23 15 62 | N 100%; stretches N–N |
| 2406.0 | 4.2 | A | 0.329 | 0.0 | 0 7 93 | N 100%; stretches N–N |
| 2406.6 | 4.2 | A | 0.185 | 0.0 | 16 1 83 | N 100%; stretches N–N |
| 2406.9 | 4.2 | A | 0.242 | 0.0 | 20 73 7 | N 100%; stretches N–N |
| 2407.5 | 4.2 | A | 0.114 | 0.0 | 5 15 80 | N 100%; stretches N–N |
| 2409.1 | 4.2 | A | 10.5 | 0.3 | 53 28 19 | N 100%; stretches N–N |
| 2409.2 | 4.2 | A | 1.87 | 0.0 | 71 22 7 | N 100%; stretches N–N |
| 2411.8 | 4.1 | A | 11.3 | 0.3 | 48 33 20 | N 100%; stretches N–N |

The modes at 25i cm⁻¹ (A), 22i cm⁻¹ (A), 7i cm⁻¹ (A), 5 cm⁻¹ (A), 9 cm⁻¹ (A), 10 cm⁻¹ (A), 12 cm⁻¹ (A), 14 cm⁻¹ (A), 15 cm⁻¹ (A), 17 cm⁻¹ (A), 17 cm⁻¹ (A), 19 cm⁻¹ (A), 22 cm⁻¹ (A), 23 cm⁻¹ (A) and 24 cm⁻¹ (A) can't be told from zero, as the noise in the force constants is worth up to 46 cm⁻¹ there.

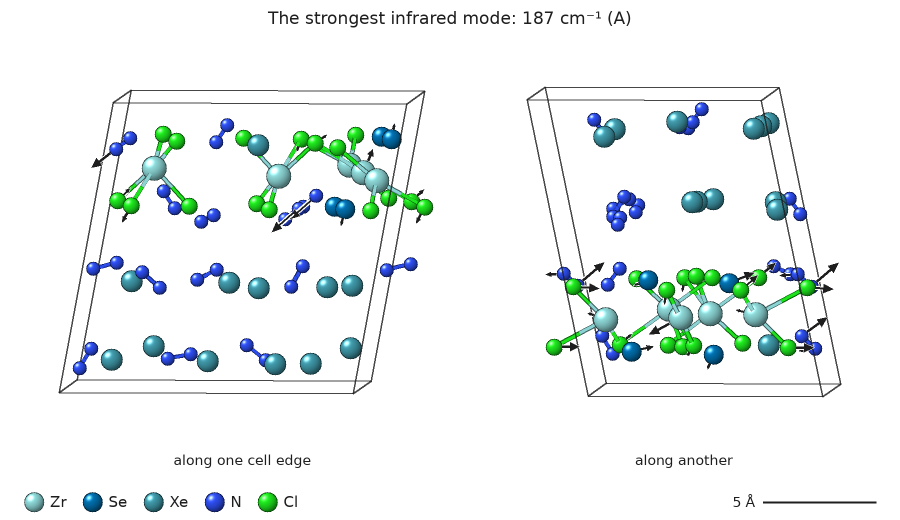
The strongest infrared mode of polymorph S41 of Zr5Se4Xe12N24Cl12, at 187 cm⁻¹ (A). Its kinetic energy and motion: Zr 34%, Se 28%, Cl 22%; stretches Zr–Se. The arrows give the atoms' displacements, much enlarged and seen along two edges of the cell. Those under 15% of the largest are left out.

## The spectrum

A line's oscillator tensor is S(αβ) = 4π(e²/4πε₀) p(α) p(β)/V, with e²/4πε₀ = 14.400 eV Å and V = 1800.96 Å³, times 521.47² to put it in cm⁻². With ε∞, from the permittivity's run, in the last row:

| cm⁻¹ | S xx | yy | zz | yz | xz | xy |
| --- | --- | --- | --- | --- | --- | --- |
| 18.3 | 0 | 0 | 0 | 0 | 0 | 0 |
| 19.8 | 0 | 0 | 0 | 0 | 0 | 0 |
| 21.0 | 0 | 0 | 0 | 0 | 0 | 0 |
| 21.7 | 0 | 0 | 0 | 0 | 0 | 0 |
| 23.3 | 0 | 0 | 2 | 1 | 0 | 0 |
| 24.9 | 0 | 0 | 0 | 0 | 0 | 0 |
| 25.8 | 0 | 0 | 0 | 0 | 0 | 0 |
| 26.6 | 0 | 1 | 0 | 0 | 0 | 0 |
| 27.7 | 0 | 1 | 0 | 0 | 0 | 0 |
| 28.2 | 0 | 0 | 1 | -1 | 0 | 0 |
| 29.0 | 0 | 0 | 1 | -1 | 0 | 0 |
| 29.8 | 0 | 0 | 1 | 0 | 0 | 0 |
| 30.3 | 0 | 1 | 1 | -1 | 0 | 0 |
| 30.9 | 0 | 1 | 0 | 0 | 0 | 0 |
| 31.7 | 0 | 0 | 0 | 0 | 0 | 0 |
| 32.2 | 1 | 1 | 0 | 0 | 0 | 1 |
| 33.0 | 0 | 0 | 6 | -1 | -1 | 0 |
| 33.6 | 0 | 0 | 0 | 0 | 0 | 0 |
| 34.2 | 0 | 1 | 0 | 0 | 0 | 0 |
| 35.3 | 0 | 0 | 1 | 0 | 0 | 0 |
| 35.8 | 0 | 1 | 1 | 1 | 0 | 0 |
| 36.0 | 0 | 1 | 0 | 0 | 0 | 0 |
| 36.6 | 0 | 0 | 1 | 0 | -1 | 0 |
| 37.7 | 1 | 2 | 3 | 3 | 2 | 1 |
| 38.4 | 7 | 2 | 1 | -2 | -3 | 4 |
| 39.3 | 0 | 0 | 2 | -1 | -1 | 0 |
| 39.9 | 0 | 0 | 0 | 0 | 0 | 0 |
| 40.3 | 2 | 0 | 2 | 1 | -2 | -1 |
| 41.4 | 5 | 0 | 4 | 0 | -4 | 0 |
| 41.6 | 0 | 0 | 0 | 0 | 0 | 0 |
| 42.6 | 0 | 1 | 2 | -1 | 1 | 0 |
| 42.9 | 11 | 0 | 1 | 0 | 3 | 1 |
| 43.7 | 0 | 0 | 0 | 0 | 0 | 0 |
| 44.1 | 0 | 0 | 7 | -1 | 2 | 0 |
| 44.5 | 0 | 0 | 0 | 0 | 0 | 0 |
| 45.3 | 7 | 0 | 0 | 0 | -2 | 1 |
| 45.6 | 2 | 0 | 1 | 0 | -1 | 1 |
| 46.3 | 0 | 0 | 0 | 0 | 0 | 0 |
| 46.7 | 3 | 0 | 0 | 0 | 0 | 1 |
| 47.6 | 0 | 0 | 1 | -1 | 0 | 0 |
| 47.8 | 2 | 0 | 0 | 0 | 0 | 1 |
| 48.9 | 1 | 0 | 2 | 1 | 1 | 1 |
| 49.4 | 1 | 0 | 2 | 1 | 2 | 1 |
| 49.8 | 3 | 0 | 15 | -1 | -7 | 0 |
| 50.0 | 10 | 0 | 0 | 0 | 0 | 1 |
| 51.3 | 0 | 0 | 0 | 0 | 0 | 0 |
| 51.8 | 0 | 0 | 0 | 0 | 0 | 0 |
| 53.1 | 1 | 0 | 7 | 1 | -2 | 0 |
| 53.6 | 1 | 2 | 1 | -2 | -1 | 2 |
| 54.8 | 4 | 0 | 0 | 0 | 0 | 1 |
| 58.2 | 0 | 5 | 0 | -1 | 0 | 0 |
| 58.7 | 0 | 0 | 2 | 0 | -1 | 0 |
| 59.6 | 2 | 2 | 0 | 0 | 0 | -2 |
| 59.8 | 0 | 0 | 1 | 0 | 0 | 0 |
| 60.9 | 3 | 0 | 0 | 0 | 0 | 0 |
| 61.5 | 0 | 1 | 0 | 0 | 0 | -1 |
| 62.4 | 9 | 0 | 1 | 0 | -3 | -1 |
| 64.5 | 4 | 24 | 3 | -8 | 3 | -10 |
| 65.6 | 1 | 2 | 0 | 0 | 0 | 1 |
| 66.5 | 10 | 13 | 1 | -3 | 2 | -11 |
| 67.1 | 0 | 1 | 0 | 0 | 0 | 0 |
| 67.7 | 12 | 1 | 0 | 0 | -1 | 4 |
| 69.2 | 2 | 0 | 1 | 0 | -1 | 0 |
| 71.0 | 1 | 1 | 0 | 0 | 0 | 1 |
| 71.4 | 6 | 1 | 1 | -1 | -2 | 3 |
| 71.6 | 35 | 1 | 4 | -2 | 12 | -6 |
| 72.1 | 17 | 0 | 1 | 0 | -4 | 1 |
| 73.4 | 3 | 8 | 4 | -5 | -3 | 5 |
| 75.4 | 4 | 11 | 2 | -4 | -3 | 6 |
| 76.2 | 1 | 2 | 0 | -1 | -1 | 2 |
| 76.7 | 1 | 0 | 0 | 0 | 0 | -1 |
| 77.9 | 84 | 8 | 1 | -3 | -9 | 25 |
| 78.4 | 41 | 0 | 0 | 0 | 3 | -4 |
| 79.0 | 16 | 0 | 0 | 0 | 1 | 3 |
| 79.4 | 0 | 1 | 0 | -1 | 0 | -1 |
| 82.0 | 44 | 24 | 4 | -10 | -13 | 32 |
| 83.4 | 1 | 0 | 0 | 0 | 0 | 0 |
| 84.9 | 3 | 0 | 0 | 0 | -1 | 0 |
| 86.2 | 3 | 0 | 0 | 0 | 1 | 1 |
| 86.7 | 39 | 2 | 12 | -4 | 21 | -8 |
| 88.1 | 19 | 10 | 5 | 7 | 10 | 14 |
| 88.7 | 1 | 0 | 1 | 0 | -1 | 0 |
| 89.1 | 2 | 0 | 0 | 0 | 1 | 1 |
| 90.9 | 10 | 8 | 4 | -5 | 6 | -9 |
| 91.4 | 4 | 3 | 5 | -4 | 4 | -3 |
| 92.0 | 2 | 2 | 1 | -2 | 1 | -2 |
| 94.8 | 4 | 1 | 0 | 0 | 0 | 2 |
| 96.3 | 2 | 88 | 5 | 22 | -4 | -14 |
| 97.1 | 15 | 19 | 2 | -7 | -6 | 17 |
| 98.2 | 82 | 18 | 0 | -2 | -5 | 39 |
| 103.0 | 51 | 5 | 0 | -2 | 5 | -16 |
| 104.9 | 762 | 29 | 0 | 1 | 5 | 149 |
| 105.8 | 87 | 0 | 0 | 0 | -2 | 6 |
| 109.9 | 7 | 71 | 1 | 9 | 3 | 22 |
| 112.2 | 26 | 45 | 10 | 21 | -16 | -34 |
| 114.1 | 51 | 34 | 26 | -29 | 36 | -41 |
| 116.9 | 208 | 4 | 66 | 17 | -118 | -29 |
| 118.6 | 12 | 18 | 7 | 12 | -9 | -15 |
| 120.1 | 80 | 0 | 21 | 1 | -41 | -2 |
| 121.5 | 269 | 119 | 0 | 0 | 1 | 179 |
| 122.8 | 189 | 491 | 1 | 27 | 16 | 304 |
| 129.6 | 62 | 45 | 1 | 6 | -7 | -53 |
| 131.1 | 0 | 1 | 0 | 0 | 0 | 0 |
| 135.1 | 0 | 16 | 0 | 3 | 0 | 3 |
| 135.6 | 1 | 3 | 5 | 4 | 2 | 1 |
| 140.7 | 37 | 2673 | 24 | -254 | -30 | 314 |
| 144.4 | 3 | 14 | 0 | 0 | 0 | 6 |
| 146.5 | 336 | 0 | 0 | 0 | -2 | -1 |
| 147.2 | 1152 | 14 | 2 | -5 | 45 | -125 |
| 148.6 | 357 | 0 | 0 | 0 | 12 | 0 |
| 153.1 | 14 | 364 | 16 | 75 | 15 | 70 |
| 153.6 | 342 | 570 | 21 | 109 | 85 | 442 |
| 169.1 | 5676 | 27 | 22 | -24 | 351 | -390 |
| 178.7 | 5 | 20 | 1 | 5 | 2 | 10 |
| 179.7 | 129 | 157 | 23 | 60 | 54 | 142 |
| 187.5 | 22363 | 1 | 95 | -9 | -1458 | 134 |
| 187.9 | 595 | 3 | 3 | 3 | -39 | -42 |
| 191.6 | 374 | 0 | 2 | 0 | -28 | -7 |
| 197.5 | 2071 | 169 | 41 | 84 | -293 | -592 |
| 199.3 | 109 | 4 | 3 | 4 | -19 | -22 |
| 205.4 | 8409 | 245 | 27 | -81 | -477 | 1435 |
| 209.9 | 92 | 7790 | 187 | 1208 | -132 | -849 |
| 218.9 | 320 | 688 | 3 | 49 | 33 | 469 |
| 220.6 | 82 | 62 | 0 | 4 | 4 | 71 |
| 225.8 | 7 | 40 | 0 | 3 | 1 | 17 |
| 244.1 | 3 | 0 | 0 | 0 | 0 | 1 |
| 267.9 | 2857 | 3053 | 758 | 1521 | -1471 | -2953 |
| 273.1 | 1432 | 1048 | 98 | -320 | 374 | -1225 |
| 273.7 | 360 | 252 | 1 | -19 | 23 | -301 |
| 277.7 | 34 | 4 | 0 | -1 | 3 | -12 |
| 289.1 | 37 | 6204 | 99 | -784 | -60 | 478 |
| 303.0 | 3118 | 5 | 1832 | 92 | 2390 | 120 |
| 308.3 | 63 | 0 | 15 | 1 | 30 | 2 |
| 322.7 | 1 | 115 | 1 | -11 | -1 | 10 |
| 326.4 | 0 | 6682 | 205 | -1171 | -3 | 17 |
| 370.2 | 412 | 978 | 47 | 215 | 140 | 635 |
| 372.4 | 1893 | 4905 | 159 | 883 | 548 | 3047 |
| 379.1 | 3352 | 110 | 33 | -60 | 332 | -608 |
| 380.7 | 3401 | 297 | 37 | -105 | 355 | -1005 |
| 383.4 | 483 | 21 | 541 | 107 | -511 | -101 |
| 390.7 | 53 | 2062 | 8650 | -4223 | -679 | 332 |
| 2403.1 | 3 | 0 | 0 | 0 | 1 | -1 |
| 2404.1 | 4 | 0 | 1 | 0 | -2 | 0 |
| 2404.8 | 1 | 2 | 2 | 2 | -2 | -2 |
| 2405.2 | 5 | 0 | 2 | 0 | 3 | 0 |
| 2405.8 | 1 | 1 | 3 | -2 | -2 | 1 |
| 2406.0 | 0 | 1 | 9 | -2 | 0 | 0 |
| 2406.6 | 1 | 0 | 4 | 0 | 2 | 0 |
| 2406.9 | 1 | 5 | 1 | 2 | 1 | 3 |
| 2407.5 | 0 | 0 | 3 | -1 | -1 | 0 |
| 2409.1 | 156 | 83 | 57 | 69 | 94 | 114 |
| 2409.2 | 37 | 11 | 4 | 6 | 12 | 21 |
| 2411.8 | 151 | 103 | 63 | 81 | 98 | 125 |
| ε∞ | 2.757 | 2.538 | 2.351 | 0.032 | -0.024 | 0.043 |

Each line is a damped oscillator, which adds S/(ω₀² − ω² − iγω) to ε∞. A harmonic calculation gives no γ, so for drawing and tabulating the curves it is set to 3 cm⁻¹ plus 2% of ω₀, which is a setting and not a result. The peaks' heights rest on that, and their areas don't. With the complex index N = √ε, the reflectivity at normal incidence is |(N − 1)/(N + 1)|² and the absorption coefficient is 4πω Im N, with ω in cm⁻¹. Where a line is strong enough for its longitudinal frequency to lie well above it compared with the damping, the real part of the permittivity along its polarisation is negative over much of the range between the two, so light of that polarisation is strongly reflected there (a reststrahlen band), with a peak reflectivity that depends on the assumed damping. The permittivity has off-diagonal entries, which mix the polarisations, so these curves from its diagonal are approximate.

| cm⁻¹ | ε xx (real, imaginary) | ε yy (real, imaginary) | ε zz (real, imaginary) | Reflectivity along x, y, z (%) | Mean absorption (cm⁻¹) |
| --- | --- | --- | --- | --- | --- |
| 40 | 4.56, 0.12 | 3.31, 0.04 | 2.52, 0.08 | 13.1 8.4 5.2 | 10.8 |
| 80 | 4.65, 0.41 | 3.45, 0.10 | 2.49, 0.02 | 13.5 9.0 5.0 | 42.8 |
| 120 | 4.99, 0.92 | 4.08, 0.64 | 2.40, 0.10 | 15.0 11.8 4.7 | 199 |
| 160 | 7.03, 1.10 | 2.49, 0.30 | 2.48, 0.02 | 20.8 5.2 5.0 | 206 |
| 200 | -0.11, 4.17 | 4.55, 0.79 | 2.50, 0.05 | 28.9 13.5 5.1 | 1394 |
| 240 | 1.21, 0.22 | 2.49, 0.16 | 2.54, 0.02 | 0.5 5.1 5.2 | 157 |
| 280 | 1.37, 0.46 | 2.88, 0.81 | 2.50, 0.09 | 1.5 7.6 5.1 | 538 |
| 320 | 1.89, 0.13 | 3.13, 0.89 | 2.37, 0.09 | 2.5 8.7 4.5 | 435 |
| 360 | 2.80, 0.24 | 2.57, 0.32 | 2.69, 0.08 | 6.4 5.5 5.9 | 298 |
| 400 | 1.76, 0.16 | 1.67, 0.20 | 1.38, 0.53 | 2.0 1.8 1.8 | 599 |
| 440 | 2.22, 0.03 | 2.11, 0.02 | 2.09, 0.03 | 3.9 3.4 3.3 | 47.9 |
| 480 | 2.37, 0.01 | 2.25, 0.01 | 2.21, 0.01 | 4.5 4.0 3.8 | 20.6 |
| 520 | 2.45, 0.01 | 2.32, 0.01 | 2.25, 0.00 | 4.9 4.3 4.0 | 12.5 |
| 560 | 2.51, 0.00 | 2.36, 0.00 | 2.28, 0.00 | 5.1 4.5 4.1 | 8.69 |
| 600 | 2.55, 0.00 | 2.39, 0.00 | 2.29, 0.00 | 5.3 4.6 4.2 | 6.55 |
| 640 | 2.58, 0.00 | 2.41, 0.00 | 2.30, 0.00 | 5.4 4.7 4.2 | 5.18 |
| 680 | 2.60, 0.00 | 2.43, 0.00 | 2.31, 0.00 | 5.5 4.8 4.3 | 4.23 |
| 720 | 2.62, 0.00 | 2.45, 0.00 | 2.32, 0.00 | 5.6 4.8 4.3 | 3.55 |
| 760 | 2.64, 0.00 | 2.46, 0.00 | 2.32, 0.00 | 5.7 4.9 4.3 | 3.03 |
| 800 | 2.65, 0.00 | 2.47, 0.00 | 2.33, 0.00 | 5.7 4.9 4.3 | 2.62 |
| 840 | 2.66, 0.00 | 2.47, 0.00 | 2.33, 0.00 | 5.8 5.0 4.3 | 2.30 |
| 880 | 2.67, 0.00 | 2.48, 0.00 | 2.33, 0.00 | 5.8 5.0 4.3 | 2.03 |
| 920 | 2.68, 0.00 | 2.49, 0.00 | 2.33, 0.00 | 5.8 5.0 4.4 | 1.82 |
| 960 | 2.69, 0.00 | 2.49, 0.00 | 2.33, 0.00 | 5.9 5.0 4.4 | 1.63 |
| 1000 | 2.69, 0.00 | 2.49, 0.00 | 2.34, 0.00 | 5.9 5.0 4.4 | 1.48 |
| 1040 | 2.70, 0.00 | 2.50, 0.00 | 2.34, 0.00 | 5.9 5.1 4.4 | 1.35 |
| 1080 | 2.70, 0.00 | 2.50, 0.00 | 2.34, 0.00 | 5.9 5.1 4.4 | 1.23 |
| 1120 | 2.71, 0.00 | 2.50, 0.00 | 2.34, 0.00 | 5.9 5.1 4.4 | 1.13 |
| 1160 | 2.71, 0.00 | 2.51, 0.00 | 2.34, 0.00 | 6.0 5.1 4.4 | 1.04 |
| 1200 | 2.71, 0.00 | 2.51, 0.00 | 2.34, 0.00 | 6.0 5.1 4.4 | 0.967 |
| 1240 | 2.72, 0.00 | 2.51, 0.00 | 2.34, 0.00 | 6.0 5.1 4.4 | 0.898 |
| 1280 | 2.72, 0.00 | 2.51, 0.00 | 2.34, 0.00 | 6.0 5.1 4.4 | 0.837 |
| 1320 | 2.72, 0.00 | 2.51, 0.00 | 2.34, 0.00 | 6.0 5.1 4.4 | 0.782 |
| 1360 | 2.72, 0.00 | 2.52, 0.00 | 2.34, 0.00 | 6.0 5.1 4.4 | 0.733 |
| 1400 | 2.72, 0.00 | 2.52, 0.00 | 2.34, 0.00 | 6.0 5.1 4.4 | 0.689 |
| 1440 | 2.73, 0.00 | 2.52, 0.00 | 2.34, 0.00 | 6.0 5.1 4.4 | 0.649 |
| 1480 | 2.73, 0.00 | 2.52, 0.00 | 2.35, 0.00 | 6.0 5.2 4.4 | 0.612 |
| 1520 | 2.73, 0.00 | 2.52, 0.00 | 2.35, 0.00 | 6.0 5.2 4.4 | 0.579 |
| 1560 | 2.73, 0.00 | 2.52, 0.00 | 2.35, 0.00 | 6.1 5.2 4.4 | 0.550 |
| 1600 | 2.73, 0.00 | 2.52, 0.00 | 2.35, 0.00 | 6.1 5.2 4.4 | 0.522 |
| 1640 | 2.73, 0.00 | 2.52, 0.00 | 2.35, 0.00 | 6.1 5.2 4.4 | 0.498 |
| 1680 | 2.74, 0.00 | 2.52, 0.00 | 2.35, 0.00 | 6.1 5.2 4.4 | 0.475 |
| 1720 | 2.74, 0.00 | 2.52, 0.00 | 2.35, 0.00 | 6.1 5.2 4.4 | 0.455 |
| 1760 | 2.74, 0.00 | 2.52, 0.00 | 2.35, 0.00 | 6.1 5.2 4.4 | 0.437 |
| 1800 | 2.74, 0.00 | 2.53, 0.00 | 2.35, 0.00 | 6.1 5.2 4.4 | 0.421 |
| 1840 | 2.74, 0.00 | 2.53, 0.00 | 2.35, 0.00 | 6.1 5.2 4.4 | 0.407 |
| 1880 | 2.74, 0.00 | 2.53, 0.00 | 2.35, 0.00 | 6.1 5.2 4.4 | 0.395 |
| 1920 | 2.74, 0.00 | 2.53, 0.00 | 2.35, 0.00 | 6.1 5.2 4.4 | 0.386 |
| 1960 | 2.74, 0.00 | 2.53, 0.00 | 2.35, 0.00 | 6.1 5.2 4.4 | 0.379 |
| 2000 | 2.74, 0.00 | 2.53, 0.00 | 2.35, 0.00 | 6.1 5.2 4.4 | 0.377 |
| 2040 | 2.74, 0.00 | 2.53, 0.00 | 2.35, 0.00 | 6.1 5.2 4.4 | 0.378 |
| 2080 | 2.74, 0.00 | 2.53, 0.00 | 2.35, 0.00 | 6.1 5.2 4.4 | 0.387 |
| 2120 | 2.74, 0.00 | 2.53, 0.00 | 2.35, 0.00 | 6.1 5.2 4.4 | 0.405 |
| 2160 | 2.74, 0.00 | 2.53, 0.00 | 2.35, 0.00 | 6.1 5.2 4.4 | 0.440 |
| 2200 | 2.74, 0.00 | 2.53, 0.00 | 2.35, 0.00 | 6.1 5.2 4.4 | 0.504 |
| 2240 | 2.75, 0.00 | 2.53, 0.00 | 2.35, 0.00 | 6.1 5.2 4.4 | 0.626 |
| 2280 | 2.75, 0.00 | 2.53, 0.00 | 2.35, 0.00 | 6.1 5.2 4.4 | 0.885 |
| 2320 | 2.75, 0.00 | 2.53, 0.00 | 2.35, 0.00 | 6.1 5.2 4.4 | 1.55 |
| 2360 | 2.75, 0.00 | 2.53, 0.00 | 2.35, 0.00 | 6.1 5.2 4.4 | 3.94 |
| 2400 | 2.75, 0.00 | 2.53, 0.00 | 2.35, 0.00 | 6.1 5.2 4.4 | 15.9 |
| 2440 | 2.75, 0.00 | 2.53, 0.00 | 2.35, 0.00 | 6.1 5.2 4.4 | 7.96 |
| 2480 | 2.75, 0.00 | 2.53, 0.00 | 2.35, 0.00 | 6.1 5.2 4.4 | 2.41 |
| 2520 | 2.75, 0.00 | 2.53, 0.00 | 2.35, 0.00 | 6.1 5.2 4.4 | 1.17 |
| 2560 | 2.75, 0.00 | 2.53, 0.00 | 2.35, 0.00 | 6.1 5.2 4.4 | 0.737 |
| 2600 | 2.75, 0.00 | 2.53, 0.00 | 2.35, 0.00 | 6.1 5.2 4.4 | 0.534 |
| 2640 | 2.75, 0.00 | 2.53, 0.00 | 2.35, 0.00 | 6.1 5.2 4.4 | 0.422 |
| 2680 | 2.75, 0.00 | 2.53, 0.00 | 2.35, 0.00 | 6.1 5.2 4.4 | 0.353 |
| 2720 | 2.75, 0.00 | 2.53, 0.00 | 2.35, 0.00 | 6.1 5.2 4.4 | 0.307 |
| 2760 | 2.75, 0.00 | 2.53, 0.00 | 2.35, 0.00 | 6.1 5.2 4.4 | 0.274 |
| 2800 | 2.75, 0.00 | 2.53, 0.00 | 2.35, 0.00 | 6.1 5.2 4.4 | 0.249 |

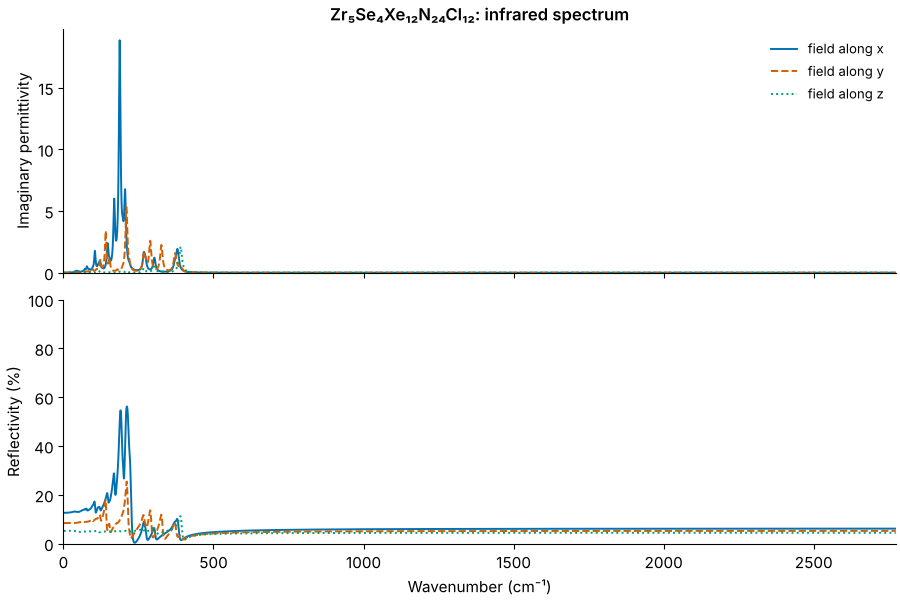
The imaginary permittivity (top) and the reflectivity at normal incidence (bottom) of polymorph S41 of Zr5Se4Xe12N24Cl12, for light polarised along each Cartesian axis. Each line has an assumed width of 3 cm⁻¹ plus 2% of its frequency.

Without damping, the widest bands of negative permittivity are 206–218 cm⁻¹ along x; 210–215 cm⁻¹ along y; 391–395 cm⁻¹ along z.

## Error bars

The whole strength is 4139 ± 5 km/mol per formula unit. Worked out again, it changes by 0.5 with every frequency raised by 0.93%, as the tests moved the first frozen mode, with its noise added in quadrature; by 4.0 with the Born charges raised by the program's estimate of their error. In quadrature those give 4.0.

The error bars are numerical, and rounded up. They leave out the functional's own error, which is usually the larger, and all effects of temperature.

## Limits

Widths are assumed. Overtones, combinations, free carriers and the shifts that a powder's grains cause are left out.

Further known sources of error: the size of the finite steps or strains.
